# The orderings of Sr2Eu2MnMo12Pb7O36 on framework F3

The nominal charges in Sr2Eu2MnMo12Pb7O36 are Sr +2, Eu +2, Mn +2, Mo +4, Pb +2 and O -2. This lists ways in which its elements can be arranged on one framework, each relaxed, atoms and cell together. These energies come from a learned interatomic potential, not from DFT, and are for static structures at zero pressure.

Framework F3 was taken from state S31. In its cell of 60 atoms, Mn, Sr, Eu and Pb share sites, which gives 23760 arrangements. With the shared sites taken as alike it has space group Imma, and 24 symmetry operations map the cell on itself. Symmetry leaves 1008 distinct ones, and all were relaxed.

The mean cell, in Å and degrees: a 5.788, b 11.186, c 13.083, α 115.3, β 102.8, γ 90.0
Its other atoms, in fractional coordinates:
Mo 0.080 0.193 0.166
Mo 0.247 0.360 0.500
Mo 0.082 0.974 0.167
Mo 0.249 0.140 0.500
Mo 0.414 0.527 0.833
Mo 0.581 0.693 0.166
Mo 0.415 0.308 0.833
Mo 0.580 0.474 0.167
Mo 0.748 0.860 0.500
Mo 0.915 0.026 0.834
Mo 0.746 0.640 0.500
Mo 0.913 0.807 0.833
O 0.469 0.738 0.475
O 0.661 0.930 0.859
O 0.693 0.430 0.858
O 0.834 0.571 0.142
O 0.338 0.347 0.190
O 0.817 0.822 0.143
O 0.817 0.321 0.143
O 0.007 0.511 0.524
O 0.055 0.126 0.000
O 0.112 0.292 0.333
O 0.111 0.041 0.333
O 0.391 0.207 0.667
O 0.803 0.070 0.142
O 0.995 0.262 0.525
O 0.025 0.761 0.523
O 0.168 0.904 0.809
O 0.674 0.680 0.858
O 0.153 0.155 0.810
O 0.151 0.655 0.809
O 0.344 0.845 0.189
O 0.389 0.460 0.666
O 0.441 0.627 0.000
O 0.440 0.374 0.000
O 0.720 0.541 0.333
O 0.136 0.405 0.808
O 0.326 0.596 0.190
O 0.360 0.095 0.190
O 0.503 0.239 0.476
O 0.011 0.011 0.523
O 0.482 0.490 0.476
O 0.489 0.989 0.477
O 0.678 0.179 0.857
O 0.719 0.793 0.333
O 0.779 0.959 0.667
O 0.770 0.707 0.666
O 0.058 0.874 0.000
The shared sites:
1 0.506 0.854 0.000
2 0.990 0.645 0.000
3 0.838 0.185 0.666
4 0.321 0.685 0.665
5 0.506 0.148 0.998
6 0.175 0.518 0.333
7 0.175 0.811 0.334
8 0.655 0.018 0.333
9 0.321 0.978 0.667
10 0.990 0.353 0.001
11 0.655 0.310 0.332
12 0.839 0.479 0.666

Each line gives the elements on the shared sites in that order, the space group before relaxing if it isn't P1, the number of arrangements that symmetry makes the same as this one, the relaxed volume in Å³/atom, and the energy in meV per atom above the lowest state of Sr2Eu2MnMo12Pb7O36 that the search found. These are the 100 lowest of the 1008, in no order.

Sr Pb Pb Pb Pb Sr Mn Pb Eu Eu Pb Pb, ×24, 12.38, +7.0
Sr Eu Pb Eu Pb Pb Pb Sr Pb Mn Pb Pb, ×24, 12.39, +6.8
Eu Pb Eu Pb Pb Pb Sr Mn Pb Pb Sr Pb, Cm, ×12, 12.39, +6.4
Pb Pb Pb Pb Pb Pb Sr Mn Pb Eu Sr Eu, ×24, 12.38, +7.1
Pb Eu Eu Sr Pb Pb Sr Pb Pb Mn Pb Pb, ×24, 12.39, +6.2
Eu Pb Mn Pb Pb Pb Sr Pb Pb Sr Pb Eu, ×24, 12.39, +6.2
Mn Pb Sr Pb Eu Eu Sr Pb Pb Pb Pb Pb, ×24, 12.38, +7.1
Eu Pb Pb Pb Pb Pb Pb Mn Eu Sr Sr Pb, ×24, 12.40, +5.9
Mn Eu Eu Pb Sr Pb Sr Pb Pb Pb Pb Pb, ×24, 12.38, +6.6
Eu Pb Pb Pb Pb Eu Mn Pb Pb Sr Pb Sr, ×24, 12.39, +6.4
Pb Pb Eu Pb Pb Pb Eu Mn Pb Sr Sr Pb, ×24, 12.39, +6.4
Sr Pb Pb Pb Pb Pb Eu Mn Pb Eu Sr Pb, ×24, 12.39, +5.8
Pb Eu Eu Pb Pb Pb Sr Pb Pb Mn Sr Pb, ×24, 12.38, +6.9
Sr Pb Eu Pb Pb Pb Pb Mn Pb Sr Eu Pb, ×24, 12.40, +6.8
Pb Pb Pb Pb Pb Sr Mn Eu Pb Sr Pb Eu, ×24, 12.38, +7.2
Mn Pb Pb Pb Eu Eu Pb Sr Pb Sr Pb Pb, ×24, 12.39, +6.9
Pb Eu Pb Pb Pb Pb Sr Sr Eu Pb Mn Pb, Cm, ×12, 12.39, +6.9
Pb Mn Pb Pb Pb Pb Sr Pb Sr Eu Eu Pb, ×24, 12.40, +6.2
Mn Pb Pb Pb Sr Pb Sr Pb Pb Eu Eu Pb, ×24, 12.37, +7.1
Eu Sr Eu Pb Pb Pb Sr Pb Pb Mn Pb Pb, ×24, 12.38, +6.7
Eu Pb Eu Pb Pb Pb Sr Sr Pb Pb Mn Pb, Cm, ×12, 12.36, +7.0
Sr Eu Pb Eu Pb Pb Sr Pb Pb Mn Pb Pb, ×24, 12.38, +6.9
Pb Mn Pb Pb Pb Pb Sr Pb Eu Sr Eu Pb, ×24, 12.40, +6.2
Mn Pb Sr Pb Eu Pb Eu Pb Pb Sr Pb Pb, ×24, 12.39, +6.7
Sr Pb Sr Pb Pb Pb Eu Mn Pb Pb Eu Pb, Cm, ×12, 12.38, +6.5
Sr Pb Eu Pb Pb Mn Sr Pb Pb Eu Pb Pb, ×24, 12.40, +6.6
Sr Pb Pb Pb Pb Pb Eu Mn Pb Sr Eu Pb, ×24, 12.39, +5.8
Sr Eu Pb Pb Pb Pb Sr Pb Pb Mn Eu Pb, ×24, 12.38, +7.1
Pb Pb Pb Pb Pb Pb Eu Mn Eu Sr Sr Pb, ×24, 12.39, +7.0
Pb Pb Pb Eu Pb Pb Sr Mn Pb Sr Eu Pb, ×24, 12.39, +6.1
Pb Pb Sr Eu Pb Pb Sr Mn Pb Pb Eu Pb, ×24, 12.39, +5.8
Eu Pb Eu Pb Pb Pb Pb Mn Pb Sr Sr Pb, ×24, 12.40, +6.7
Eu Sr Sr Pb Pb Pb Eu Pb Pb Mn Pb Pb, ×24, 12.38, +6.7
Pb Eu Pb Pb Eu Pb Sr Sr Pb Pb Mn Pb, ×24, 12.39, +6.9
Mn Pb Eu Pb Sr Pb Eu Pb Pb Sr Pb Pb, ×24, 12.39, +6.9
Eu Pb Pb Pb Pb Eu Mn Pb Sr Sr Pb Pb, ×24, 12.38, +6.9
Eu Pb Pb Pb Pb Pb Eu Mn Pb Sr Sr Pb, ×24, 12.39, +5.8
Sr Pb Pb Pb Pb Pb Pb Mn Eu Eu Sr Pb, ×24, 12.40, +6.2
Pb Mn Eu Pb Pb Pb Sr Pb Pb Sr Eu Pb, ×24, 12.39, +6.2
Eu Pb Pb Pb Pb Sr Mn Pb Sr Eu Pb Pb, ×24, 12.38, +6.8
Pb Sr Pb Eu Pb Pb Pb Sr Pb Mn Eu Pb, ×24, 12.39, +7.1
Pb Pb Pb Eu Pb Pb Sr Mn Pb Eu Sr Pb, Cm, ×12, 12.40, +6.1
Pb Pb Pb Mn Eu Sr Pb Pb Eu Pb Pb Sr, ×24, 12.38, +6.9
Pb Eu Pb Pb Pb Eu Mn Sr Sr Pb Pb Pb, ×24, 12.38, +6.3
Mn Pb Eu Pb Sr Eu Sr Pb Pb Pb Pb Pb, ×24, 12.39, +7.1
Mn Eu Sr Pb Eu Pb Sr Pb Pb Pb Pb Pb, ×24, 12.38, +6.5
Sr Pb Mn Pb Pb Pb Sr Pb Pb Eu Pb Eu, ×24, 12.39, +5.9
Sr Pb Pb Pb Pb Pb Mn Pb Eu Eu Pb Sr, ×24, 12.38, +7.1
Eu Pb Pb Pb Pb Pb Sr Sr Eu Pb Mn Pb, ×24, 12.38, +6.9
Sr Pb Pb Pb Pb Pb Pb Mn Pb Sr Eu Eu, ×24, 12.39, +6.7
Eu Pb Sr Pb Pb Pb Pb Mn Pb Sr Eu Pb, ×24, 12.40, +6.8
Pb Pb Pb Pb Pb Pb Eu Mn Pb Sr Sr Eu, ×24, 12.38, +7.0
Pb Pb Eu Pb Pb Pb Sr Mn Pb Eu Sr Pb, ×24, 12.39, +7.1
Pb Pb Pb Pb Pb Sr Mn Sr Eu Eu Pb Pb, ×24, 12.38, +6.6
Eu Pb Mn Pb Pb Pb Sr Pb Pb Eu Pb Sr, ×24, 12.40, +6.1
Pb Sr Eu Pb Pb Pb Sr Pb Pb Mn Eu Pb, ×24, 12.39, +6.9
Pb Mn Pb Pb Pb Pb Eu Pb Sr Sr Eu Pb, ×24, 12.40, +6.1
Mn Pb Sr Pb Sr Pb Eu Pb Pb Pb Eu Pb, ×24, 12.38, +6.1
Mn Pb Sr Pb Eu Sr Eu Pb Pb Pb Pb Pb, ×24, 12.39, +7.2
Pb Sr Eu Eu Pb Pb Sr Pb Pb Mn Pb Pb, ×24, 12.39, +6.3
Sr Pb Pb Eu Pb Pb Sr Mn Pb Pb Eu Pb, ×24, 12.39, +6.5
Eu Pb Pb Sr Pb Pb Pb Mn Pb Sr Eu Pb, ×24, 12.40, +6.1
Mn Pb Sr Pb Eu Pb Sr Pb Pb Pb Eu Pb, ×24, 12.39, +6.7
Eu Pb Sr Pb Pb Pb Pb Mn Pb Eu Sr Pb, ×24, 12.40, +6.9
Eu Mn Pb Pb Pb Pb Sr Pb Eu Sr Pb Pb, ×24, 12.39, +6.5
Pb Pb Eu Pb Sr Eu Mn Sr Pb Pb Pb Pb, ×24, 12.38, +6.5
Pb Pb Pb Pb Pb Eu Mn Eu Pb Sr Pb Sr, ×24, 12.38, +7.1
Mn Sr Sr Eu Eu Pb Pb Pb Pb Pb Pb Pb, ×24, 12.39, +5.7
Sr Eu Pb Pb Pb Eu Pb Sr Pb Mn Pb Pb, ×24, 12.39, +6.7
Pb Sr Pb Eu Pb Pb Eu Sr Pb Mn Pb Pb, ×24, 12.38, +7.1
Eu Pb Pb Pb Pb Sr Mn Pb Pb Sr Pb Eu, ×24, 12.39, +6.5
Eu Sr Pb Pb Pb Pb Sr Pb Pb Mn Pb Eu, ×24, 12.37, +7.2
Mn Pb Sr Pb Sr Pb Eu Pb Pb Eu Pb Pb, ×24, 12.38, +6.7
Eu Pb Pb Pb Pb Pb Sr Sr Pb Eu Mn Pb, ×24, 12.37, +7.1
Pb Pb Pb Pb Pb Pb Sr Mn Eu Eu Sr Pb, ×24, 12.38, +6.7
Mn Pb Eu Pb Sr Pb Sr Pb Pb Pb Eu Pb, ×24, 12.38, +6.3
Eu Sr Pb Pb Pb Pb Sr Pb Pb Mn Eu Pb, ×24, 12.38, +7.2
Pb Pb Pb Pb Pb Sr Mn Eu Eu Sr Pb Pb, ×24, 12.38, +6.6
Pb Pb Pb Pb Pb Eu Mn Pb Sr Sr Eu Pb, ×24, 12.38, +7.2
Pb Pb Sr Pb Pb Pb Eu Mn Pb Sr Eu Pb, ×24, 12.39, +6.5
Sr Sr Eu Pb Pb Pb Eu Pb Pb Mn Pb Pb, ×24, 12.38, +6.8
Pb Eu Sr Eu Pb Pb Sr Pb Pb Mn Pb Pb, ×24, 12.39, +6.3
Eu Pb Pb Pb Pb Pb Pb Mn Pb Sr Sr Eu, ×24, 12.39, +6.2
Sr Pb Pb Eu Pb Pb Pb Mn Pb Sr Eu Pb, ×24, 12.40, +6.2
Pb Pb Pb Pb Sr Eu Mn Sr Eu Pb Pb Pb, ×24, 12.39, +6.4
Eu Pb Pb Pb Pb Pb Sr Mn Pb Eu Sr Pb, ×24, 12.39, +5.9
Eu Mn Eu Pb Pb Pb Sr Pb Pb Sr Pb Pb, ×24, 12.38, +6.4
Sr Pb Pb Pb Pb Mn Sr Eu Pb Eu Pb Pb, ×24, 12.39, +6.7
Pb Pb Pb Pb Pb Eu Mn Pb Eu Sr Sr Pb, ×24, 12.38, +6.6
Pb Pb Pb Eu Pb Pb Eu Mn Pb Sr Sr Pb, ×24, 12.39, +6.0
Eu Pb Pb Pb Pb Pb Eu Sr Sr Pb Mn Pb, ×24, 12.38, +6.9
Pb Pb Pb Pb Pb Eu Mn Eu Sr Sr Pb Pb, ×24, 12.38, +6.5
Sr Pb Sr Pb Pb Pb Pb Mn Pb Eu Eu Pb, ×24, 12.40, +7.1
Sr Pb Eu Pb Pb Pb Eu Mn Pb Pb Sr Pb, ×24, 12.39, +6.4
Pb Pb Eu Pb Sr Pb Sr Mn Pb Pb Eu Pb, ×24, 12.38, +6.6
Sr Pb Pb Pb Pb Eu Mn Pb Pb Sr Pb Eu, ×24, 12.39, +6.5
Pb Pb Pb Pb Pb Pb Sr Mn Sr Eu Eu Pb, ×24, 12.38, +6.6
Sr Eu Pb Pb Pb Pb Pb Eu Sr Mn Pb Pb, ×24, 12.38, +6.8
Pb Pb Pb Sr Pb Pb Eu Mn Pb Sr Eu Pb, Cm, ×12, 12.39, +6.1
Sr Pb Mn Pb Pb Pb Eu Pb Pb Sr Pb Eu, ×24, 12.40, +6.1

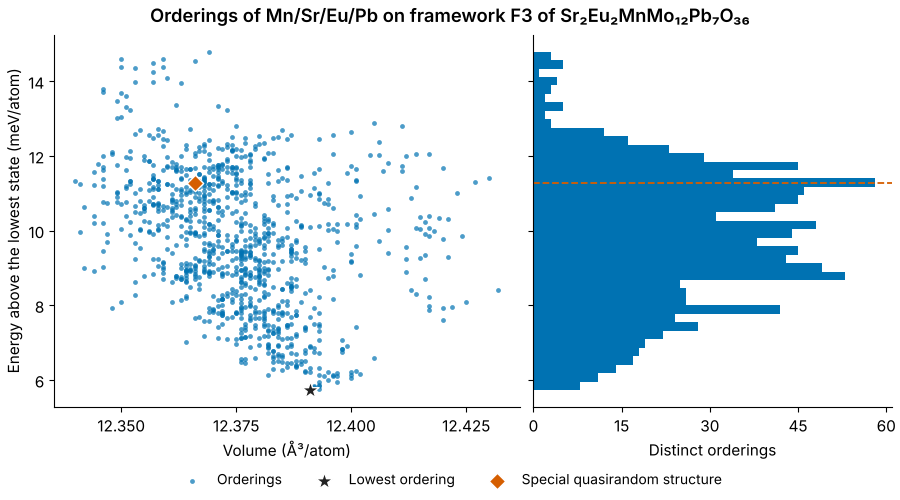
The 1,008 distinct orderings of Mn/Sr/Eu/Pb in the 60-atom cell of framework F3 lie from +5.7 to +14.8 meV/atom once relaxed. The special quasirandom structure lies at +11.3. The mean over all arrangements is +9.7.
